# Absorption with the atoms in motion: K2Rb2AgHgAs6S18, polymorph F1

The nominal charges in K2Rb2AgHgAs6S18 are K +1, Rb +1, Ag +1, Hg +1, As +5 and S -2.

## Absorption with the atoms in motion, of K2Rb2AgHgAs6S18 in polymorph F1

Structure: F1-1 (P1), 60 atoms, which stands for 80% of the polymorph's weight at 300 K; these results are for that ordering alone

Displacing a supercell's atoms lets light drive transitions that the static crystal forbids, by momentum or by symmetry, and it shifts and smears the allowed ones. So the independent-particle spectrum of the main supercell of 60 atoms, from the calculation of the gap against temperature, is compared at rest and as displaced for 300 K. Each is VASP's, in r²SCAN+rVV10 at the held density, on a 4×2×2 mesh of 8 distinct wave vectors, with Gaussians of 0.1 eV. It is used up to 4.97 eV, within which the empty bands cover every transition. The density comes from one wave vector and the mesh need not have the crystal's symmetry, so directions that should be alike can differ a little.

### At rest

The least gap on the mesh is 1.8385 eV. VASP printed these diagonal components:

```
  frequency dependent IMAGINARY DIELECTRIC FUNCTION (independent particle, no local field effects) density-density
     E(ev)      X         Y         Z
    1.000000    0.000000    0.000000    0.000000
    1.100000    0.000000    0.000000    0.000000
    1.200000    0.000000    0.000000    0.000000
    1.300000    0.000000    0.000000    0.000000
    1.400000    0.000000    0.000000    0.000000
    1.500000    0.000000    0.000000    0.000000
    1.600000    0.000048    0.000108    0.000028
    1.700000    0.003290    0.007594    0.001867
    1.800000    0.032024    0.077416    0.018673
    1.900000    0.050180    0.160207    0.046001
    2.000000    0.096628    0.305326    0.135252
    2.100000    0.282426    0.477552    0.306792
    2.200000    0.346821    0.399398    0.380783
    2.300000    0.766550    0.728856    0.730758
    2.400000    1.230775    1.062654    1.099670
    2.500000    1.760479    1.663294    1.373815
    2.600000    2.282732    2.412962    1.561171
    2.700000    2.839459    2.905639    1.614066
    2.800000    3.868789    3.924201    1.991607
    2.900000    4.464687    4.975473    2.375232
    3.000000    4.942159    5.704717    2.628907
    3.100000    5.827902    5.747895    2.803739
    3.200000    6.575841    5.654973    3.000566
    3.300000    6.509969    5.927946    3.395242
    3.400000    6.285714    6.358457    4.073533
    3.500000    5.924216    6.700591    4.312973
    3.600000    5.782349    6.993166    4.270004
    3.700000    5.615698    7.071834    4.459911
    3.800000    5.589582    6.872144    4.847636
    3.900000    5.521915    6.935404    5.023230
    4.000000    5.470793    6.783350    4.976354
    4.100000    5.367141    6.510339    5.329787
    4.200000    5.212936    6.256394    5.824889
    4.300000    5.217632    6.028191    6.038562
    4.400000    5.268994    5.951560    6.375615
    4.500000    5.083798    6.009756    6.866943
    4.600000    4.935427    6.093916    6.927255
    4.700000    5.039844    6.146323    6.650421
    4.800000    4.880369    6.249592    6.422793
    4.900000    4.650194    6.721164    6.293500
```

### At 300 K, pattern 1, forward

The least gap on the mesh is 1.6647 eV. VASP printed these diagonal components:

```
  frequency dependent IMAGINARY DIELECTRIC FUNCTION (independent particle, no local field effects) density-density
     E(ev)      X         Y         Z
    1.000000    0.000000    0.000000    0.000000
    1.100000    0.000000    0.000000    0.000000
    1.200000    0.000000    0.000000    0.000000
    1.300000    0.000000    0.000000    0.000000
    1.400000    0.000006    0.000010    0.000004
    1.500000    0.000918    0.001421    0.000609
    1.600000    0.018527    0.028519    0.013395
    1.700000    0.055608    0.095749    0.044638
    1.800000    0.076944    0.300815    0.089699
    1.900000    0.217178    0.799526    0.254787
    2.000000    0.494155    0.877275    0.504887
    2.100000    0.892842    1.115016    0.865203
    2.200000    1.550866    1.750654    1.121660
    2.300000    2.217976    2.840841    1.546915
    2.400000    2.992064    3.489875    1.890005
    2.500000    3.827964    3.617319    2.118780
    2.600000    4.521678    4.044354    2.497316
    2.700000    4.857252    4.361527    2.747271
    2.800000    5.315374    4.679641    2.840418
    2.900000    5.694690    5.230432    2.964109
    3.000000    6.112285    5.633084    3.283272
    3.100000    6.373625    6.042100    3.803787
    3.200000    6.384707    6.597258    4.246154
    3.300000    6.320355    6.823332    4.471500
    3.400000    6.170572    6.831131    4.659196
    3.500000    5.835401    6.715318    4.841400
    3.600000    5.593349    6.466287    5.185057
    3.700000    5.354270    6.531504    5.511207
    3.800000    5.369619    6.529407    5.831786
    3.900000    5.350987    6.413683    5.970171
    4.000000    5.474694    6.130102    5.916703
    4.100000    5.631176    5.749299    5.915911
    4.200000    5.542474    5.702869    5.954650
    4.300000    5.235054    5.816513    5.993945
    4.400000    5.182944    5.875729    6.013926
    4.500000    4.894466    5.688879    6.061552
    4.600000    4.629148    6.034173    6.089632
    4.700000    4.593083    6.116550    6.429035
    4.800000    4.447119    5.968847    6.501059
    4.900000    4.302564    5.913401    6.357959
```

### At 300 K, pattern 1, reversed

The least gap on the mesh is 1.7967 eV. VASP printed these diagonal components:

```
  frequency dependent IMAGINARY DIELECTRIC FUNCTION (independent particle, no local field effects) density-density
     E(ev)      X         Y         Z
    1.000000    0.000000    0.000000    0.000000
    1.100000    0.000000    0.000000    0.000000
    1.200000    0.000000    0.000000    0.000000
    1.300000    0.000000    0.000000    0.000000
    1.400000    0.000000    0.000000    0.000000
    1.500000    0.000000    0.000001    0.000001
    1.600000    0.000122    0.000298    0.000291
    1.700000    0.005539    0.009770    0.010212
    1.800000    0.053727    0.065350    0.066935
    1.900000    0.196866    0.228103    0.167023
    2.000000    0.438608    0.550306    0.318101
    2.100000    0.780646    0.837131    0.494716
    2.200000    1.420486    1.205109    0.816265
    2.300000    1.875692    1.528018    1.088260
    2.400000    2.098394    1.817269    1.326814
    2.500000    2.778699    2.228364    1.690635
    2.600000    3.392582    2.841826    1.951460
    2.700000    3.815739    3.845882    2.260126
    2.800000    4.164615    4.969982    2.555592
    2.900000    4.357478    5.784898    2.765415
    3.000000    4.686035    6.065114    2.877817
    3.100000    5.287535    6.229950    3.192674
    3.200000    5.373521    6.367196    3.530723
    3.300000    5.508332    6.144896    3.936318
    3.400000    5.574878    6.382437    4.380909
    3.500000    5.637335    6.868550    4.629754
    3.600000    5.528216    7.309590    4.547258
    3.700000    5.639260    7.875124    4.732002
    3.800000    5.702840    7.622542    5.049571
    3.900000    5.606713    7.085807    5.258806
    4.000000    5.661994    6.607650    5.450320
    4.100000    5.748473    6.453557    5.717607
    4.200000    5.669607    6.184952    6.164783
    4.300000    5.500295    5.954048    6.464871
    4.400000    5.517173    5.895237    6.298985
    4.500000    5.486032    6.011382    6.267409
    4.600000    5.512612    6.489961    6.534622
    4.700000    5.296267    6.527232    6.619592
    4.800000    5.233954    6.673938    6.619619
    4.900000    5.387315    6.957348    6.683430
```

### At 300 K, pattern 2, forward

The least gap on the mesh is 1.7659 eV. VASP printed these diagonal components:

```
  frequency dependent IMAGINARY DIELECTRIC FUNCTION (independent particle, no local field effects) density-density
     E(ev)      X         Y         Z
    1.000000    0.000000    0.000000    0.000000
    1.100000    0.000000    0.000000    0.000000
    1.200000    0.000000    0.000000    0.000000
    1.300000    0.000000    0.000000    0.000000
    1.400000    0.000000    0.000000    0.000000
    1.500000    0.000020    0.000059    0.000019
    1.600000    0.001826    0.006308    0.001809
    1.700000    0.026016    0.105480    0.027093
    1.800000    0.091625    0.391792    0.104870
    1.900000    0.196231    0.631877    0.344814
    2.000000    0.443437    0.617056    0.835465
    2.100000    1.043350    0.810792    1.073294
    2.200000    1.582077    1.262579    1.135419
    2.300000    1.917021    1.915616    1.354109
    2.400000    2.470934    2.374947    1.666886
    2.500000    3.106324    3.159807    2.058766
    2.600000    3.567898    4.235213    2.329767
    2.700000    4.214936    4.895550    2.453437
    2.800000    4.965429    4.806490    2.643969
    2.900000    5.893585    5.173363    2.869610
    3.000000    6.245496    5.655674    3.097423
    3.100000    6.061273    6.082597    3.411011
    3.200000    6.152524    6.205269    3.800117
    3.300000    6.238564    6.684193    3.923724
    3.400000    6.192987    6.879799    4.077168
    3.500000    5.726331    6.864697    4.245789
    3.600000    5.498533    6.914599    4.554176
    3.700000    5.611993    6.819775    4.729680
    3.800000    5.756562    6.834172    4.953959
    3.900000    5.708248    6.866853    5.031705
    4.000000    5.413452    6.633408    5.142719
    4.100000    5.435210    6.408129    5.342886
    4.200000    5.433818    6.357593    5.686006
    4.300000    5.221362    6.139724    6.015582
    4.400000    5.213139    5.829726    6.103781
    4.500000    5.080140    6.024712    6.173688
    4.600000    4.872527    6.279370    6.268253
    4.700000    4.884123    6.682552    6.423886
    4.800000    4.902698    7.052908    6.525868
    4.900000    4.536250    6.894883    6.605926
```

### At 300 K, pattern 2, reversed

The least gap on the mesh is 1.4738 eV. VASP printed these diagonal components:

```
  frequency dependent IMAGINARY DIELECTRIC FUNCTION (independent particle, no local field effects) density-density
     E(ev)      X         Y         Z
    1.000000    0.000000    0.000000    0.000000
    1.100000    0.000000    0.000000    0.000000
    1.200000    0.000005    0.000001    0.000004
    1.300000    0.000578    0.000217    0.000418
    1.400000    0.008999    0.006080    0.006688
    1.500000    0.021425    0.033177    0.021301
    1.600000    0.038316    0.072682    0.047424
    1.700000    0.130794    0.195232    0.152667
    1.800000    0.193256    0.358431    0.258176
    1.900000    0.272834    0.578768    0.381125
    2.000000    0.373227    0.719780    0.389979
    2.100000    0.700270    1.255590    0.542367
    2.200000    1.067438    1.401994    0.852690
    2.300000    1.699885    1.857043    1.103871
    2.400000    2.125794    2.788453    1.121422
    2.500000    2.576999    3.728184    1.219507
    2.600000    3.357177    4.446018    1.577593
    2.700000    3.935074    4.327142    1.835660
    2.800000    4.579448    4.908944    2.202789
    2.900000    5.644585    5.519383    2.485635
    3.000000    6.104034    5.858351    2.702474
    3.100000    6.035142    5.991832    3.087687
    3.200000    5.954649    6.086472    3.378608
    3.300000    6.154217    6.175614    3.865654
    3.400000    6.181823    6.563782    4.272737
    3.500000    5.876557    6.644631    4.574004
    3.600000    5.733981    7.062761    4.704708
    3.700000    5.593951    6.982883    4.920743
    3.800000    5.437016    6.636694    5.371032
    3.900000    5.498117    6.463570    5.651015
    4.000000    5.389162    6.129041    5.736097
    4.100000    5.155488    5.912543    6.003475
    4.200000    5.247332    5.972587    6.092747
    4.300000    5.289908    5.910720    6.507227
    4.400000    5.230718    5.774854    6.750085
    4.500000    5.090086    6.000398    6.814522
    4.600000    5.112149    6.566249    6.871553
    4.700000    4.989722    6.662720    6.876966
    4.800000    4.838205    6.525115    6.824659
    4.900000    4.760935    6.440370    6.864792
```

### The onset and the weight

VASP's data file has the same curves more finely. Averaged over the three directions, over steps of 0.02 eV, and over each pair of arrangements, they are:

```
E (eV), at rest, pattern 1, pattern 2
1.28 0.0000 0.0000 0.0001
1.30 0.0000 0.0000 0.0002
1.32 0.0000 0.0000 0.0004
1.34 0.0000 0.0000 0.0008
1.36 0.0000 0.0000 0.0014
1.38 0.0000 0.0000 0.0024
1.40 0.0000 0.0000 0.0037
1.42 0.0000 0.0000 0.0052
1.44 0.0000 0.0000 0.0071
1.46 0.0000 0.0001 0.0091
1.48 0.0000 0.0002 0.0110
1.50 0.0000 0.0005 0.0127
1.52 0.0000 0.0011 0.0142
1.54 0.0000 0.0021 0.0160
1.56 0.0000 0.0039 0.0183
1.58 0.0000 0.0066 0.0222
1.60 0.0001 0.0103 0.0283
1.62 0.0002 0.0149 0.0374
1.64 0.0004 0.0202 0.0499
1.66 0.0010 0.0258 0.0659
1.68 0.0022 0.0314 0.0850
1.70 0.0044 0.0370 0.1063
1.72 0.0080 0.0434 0.1290
1.74 0.0136 0.0521 0.1527
1.76 0.0214 0.0649 0.1775
1.78 0.0314 0.0836 0.2040
1.80 0.0427 0.1094 0.2332
1.82 0.0543 0.1421 0.2656
1.84 0.0649 0.1806 0.3004
1.86 0.0735 0.2229 0.3360
1.88 0.0800 0.2668 0.3700
1.90 0.0855 0.3105 0.4007
1.92 0.0922 0.3535 0.4281
1.94 0.1029 0.3959 0.4542
1.96 0.1201 0.4389 0.4829
1.98 0.1456 0.4836 0.5184
2.00 0.1795 0.5308 0.5639
2.02 0.2197 0.5811 0.6204
2.04 0.2624 0.6352 0.6866
2.06 0.3023 0.6941 0.7588
2.08 0.3342 0.7590 0.8326
2.10 0.3548 0.8315 0.9040
2.12 0.3634 0.9125 0.9704
2.14 0.3631 1.0023 1.0321
2.16 0.3598 1.0999 1.0914
2.18 0.3617 1.2034 1.1520
2.20 0.3769 1.3110 1.2175
2.22 0.4120 1.4208 1.2904
2.24 0.4698 1.5312 1.3711
2.26 0.5485 1.6407 1.4581
2.28 0.6421 1.7474 1.5489
2.30 0.7419 1.8492 1.6412
2.32 0.8387 1.9442 1.7330
2.34 0.9262 2.0319 1.8233
2.36 1.0019 2.1134 1.9123
2.38 1.0682 2.1914 2.0011
2.40 1.1313 2.2693 2.0917
2.42 1.1988 2.3499 2.1865
2.44 1.2775 2.4349 2.2881
2.46 1.3714 2.5241 2.3981
2.48 1.4802 2.6163 2.5165
2.50 1.5994 2.7104 2.6419
2.52 1.7208 2.8058 2.7713
2.54 1.8356 2.9031 2.9008
2.56 1.9360 3.0029 3.0264
2.58 2.0186 3.1051 3.1443
2.60 2.0850 3.2081 3.2515
2.62 2.1417 3.3089 3.3458
2.64 2.1980 3.4042 3.4268
2.66 2.2640 3.4918 3.4955
2.68 2.3478 3.5721 3.5550
2.70 2.4546 3.6480 3.6104
2.72 2.5858 3.7244 3.6682
2.74 2.7390 3.8058 3.7346
2.76 2.9082 3.8946 3.8145
2.78 3.0852 3.9898 3.9096
2.80 3.2609 4.0874 4.0184
2.82 3.4271 4.1816 4.1368
2.84 3.5782 4.2675 4.2589
2.86 3.7122 4.3426 4.3793
2.88 3.8307 4.4076 4.4931
2.90 3.9381 4.4660 4.5970
2.92 4.0395 4.5222 4.6890
2.94 4.1388 4.5798 4.7688
2.96 4.2372 4.6411 4.8368
2.98 4.3334 4.7067 4.8944
3.00 4.4248 4.7765 4.9435
3.02 4.5089 4.8496 4.9856
3.04 4.5855 4.9254 5.0223
3.06 4.6565 5.0026 5.0548
3.08 4.7249 5.0799 5.0841
3.10 4.7932 5.1546 5.1116
3.12 4.8615 5.2242 5.1384
3.14 4.9274 5.2862 5.1661
3.16 4.9869 5.3388 5.1954
3.18 5.0368 5.3818 5.2275
3.20 5.0767 5.4162 5.2632
3.22 5.1094 5.4439 5.3032
3.24 5.1407 5.4676 5.3482
3.26 5.1767 5.4895 5.3980
3.28 5.2221 5.5114 5.4516
3.30 5.2783 5.5342 5.5069
3.32 5.3429 5.5583 5.5609
3.34 5.4107 5.5837 5.6098
3.36 5.4750 5.6104 5.6500
3.38 5.5298 5.6382 5.6785
3.40 5.5717 5.6665 5.6939
3.42 5.6005 5.6940 5.6966
3.44 5.6187 5.7186 5.6891
3.46 5.6301 5.7378 5.6762
3.48 5.6384 5.7497 5.6633
3.50 5.6460 5.7543 5.6559
3.52 5.6537 5.7534 5.6578
3.54 5.6617 5.7507 5.6702
3.56 5.6692 5.7506 5.6915
3.58 5.6759 5.7570 5.7179
3.60 5.6818 5.7722 5.7445
3.62 5.6872 5.7967 5.7665
3.64 5.6927 5.8290 5.7806
3.66 5.6990 5.8661 5.7856
3.68 5.7068 5.9044 5.7830
3.70 5.7159 5.9402 5.7766
3.72 5.7258 5.9707 5.7715
3.74 5.7361 5.9941 5.7729
3.76 5.7464 6.0094 5.7839
3.78 5.7574 6.0169 5.8047
3.80 5.7699 6.0172 5.8316
3.82 5.7843 6.0113 5.8588
3.84 5.7998 6.0001 5.8797
3.86 5.8141 5.9849 5.8893
3.88 5.8239 5.9670 5.8855
3.90 5.8263 5.9477 5.8694
3.92 5.8197 5.9284 5.8446
3.94 5.8048 5.9104 5.8159
3.96 5.7846 5.8949 5.7874
3.98 5.7630 5.8825 5.7620
4.00 5.7439 5.8738 5.7409
4.02 5.7301 5.8686 5.7246
4.04 5.7232 5.8663 5.7129
4.06 5.7228 5.8663 5.7061
4.08 5.7277 5.8675 5.7050
4.10 5.7358 5.8693 5.7100
4.12 5.7451 5.8710 5.7213
4.14 5.7535 5.8723 5.7378
4.16 5.7597 5.8728 5.7576
4.18 5.7633 5.8722 5.7784
4.20 5.7646 5.8697 5.7982
4.22 5.7643 5.8648 5.8155
4.24 5.7630 5.8572 5.8295
4.26 5.7615 5.8474 5.8397
4.28 5.7605 5.8370 5.8457
4.30 5.7617 5.8276 5.8471
4.32 5.7672 5.8206 5.8444
4.34 5.7795 5.8159 5.8382
4.36 5.8002 5.8120 5.8302
4.38 5.8297 5.8065 5.8225
4.40 5.8655 5.7970 5.8173
4.42 5.9035 5.7828 5.8164
4.44 5.9382 5.7655 5.8207
4.46 5.9648 5.7486 5.8304
4.48 5.9807 5.7372 5.8451
4.50 5.9864 5.7358 5.8641
4.52 5.9852 5.7470 5.8866
4.54 5.9819 5.7710 5.9118
4.56 5.9802 5.8049 5.9390
4.58 5.9817 5.8437 5.9672
4.60 5.9855 5.8812 5.9949
4.62 5.9885 5.9120 6.0205
4.64 5.9874 5.9321 6.0426
4.66 5.9798 5.9406 6.0607
4.68 5.9654 5.9388 6.0750
4.70 5.9453 5.9301 6.0865
4.72 5.9223 5.9187 6.0962
4.74 5.8992 5.9085 6.1042
4.76 5.8784 5.9024 6.1100
4.78 5.8620 5.9021 6.1126
4.80 5.8514 5.9077 6.1113
4.82 5.8474 5.9177 6.1052
4.84 5.8504 5.9291 6.0937
4.86 5.8596 5.9380 6.0759
4.88 5.8730 5.9403 6.0505
4.90 5.8882 5.9330 6.0166
4.92 5.9028 5.9150 5.9737
4.94 5.9149 5.8874 5.9228
```

Each is summed from zero, a row standing for 0.01 eV on either side, and the table gives the photon energy by which the area reaches each value. Areas are used since the mesh leaves spikes in the curve itself.

| Area under ε₂ from zero (eV) | Reached at rest by (eV) | At 300 K, pattern 1 (eV) | At 300 K, pattern 2 (eV) | Shift (meV) |
| --- | --- | --- | --- | --- |
| 0.01 | 1.914 | 1.809 | 1.710 | −154 ± 49 |
| 0.03 | 2.042 | 1.902 | 1.818 | −182 ± 42 |
| 0.1 | 2.237 | 2.048 | 1.992 | −217 ± 28 |
| 0.3 | 2.455 | 2.239 | 2.213 | −229 ± 13 |
| 1 | 2.781 | 2.550 | 2.554 | −229 ± 2 |
| 3 | 3.239 | 3.047 | 3.045 | −193 ± 1 |

The area in each window, in eV, shows how the motion changes the absorption there.

| Window (eV) | At rest | At 300 K |
| --- | --- | --- |
| 1.0 to 1.5 | 0.0000 | 0.0005 ± 0.0005 |
| 1.5 to 2.0 | 0.0207 | 0.0875 ± 0.0162 |
| 2.0 to 2.5 | 0.3459 | 0.7644 ± 0.0219 |
| 2.5 to 3.0 | 1.4766 | 1.9233 ± 0.0071 |
| 3.0 to 3.5 | 2.5788 | 2.6980 ± 0.0085 |
| 3.5 to 4.0 | 2.8699 | 2.9210 ± 0.0284 |
| 4.0 to 4.5 | 2.8986 | 2.9062 ± 0.0102 |

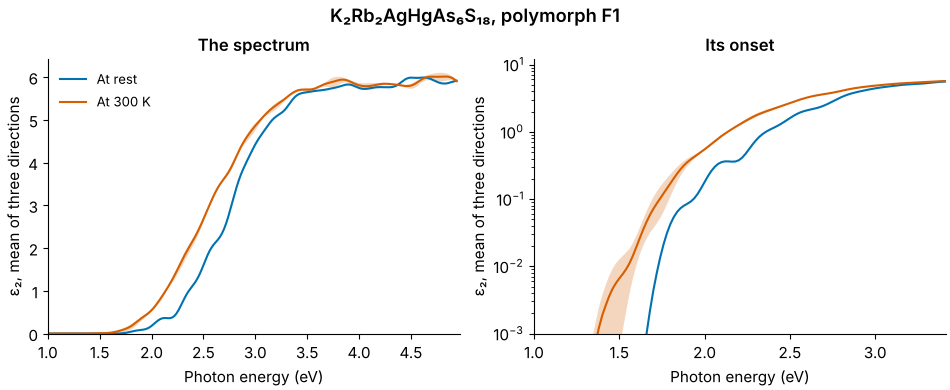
The imaginary part of the permittivity in a supercell of 60 atoms, at rest and displaced as at 300 K, on a linear and a logarithmic scale. The shading spans the two pairs of arrangements. Both curves have the same Gaussian smearing of 0.1 eV.

### Limits

The mesh's least gap at rest is 1.84 eV, against 1.80 eV at the wave vectors where the gap's shift is followed. A mesh this coarse can leave false peaks in either curve, and no finer one was tried.

The smallest areas can follow the smearing's tail and each arrangement's outermost levels, whose least gaps on the mesh are 1.66, 1.80, 1.77 and 1.47 eV. Those depend on the supercell's size, so these shifts aren't the gap's.

Electrons and holes don't interact, the gap is that of r²SCAN+rVV10, and spin–orbit coupling, thermal expansion and polar waves longer than the supercell are left out.

The bars are half the difference between two pairs of arrangements, and at least one in the last digit. They cover sampling alone, and two pairs can agree by chance.

The displacements are those of PET-MAD's harmonic phonons, and DFT's restoring work on them is 1.15 times the harmonic one.

### Wall time and hardware

VASP, r²SCAN+rVV10, self-consistent density and optical spectrum of a supercell of 60 atoms: a median of 20 min of wall time each (13 to 25 over 5 runs, to the nearest minute), on 60 virtual x86-64 CPUs of shared hosts, with one rank on each or on every other one
